# Thermoelectric transport: Ba12Zr2Ti2Si3Ge3Pb2O36, polymorph F3

The bands are VASP's, in r²SCAN, with a Hubbard U where the polymorph has one.

The nominal charges in Ba12Zr2Ti2Si3Ge3Pb2O36 are Ba +2, Zr +4, Ti +4, Si +4, Ge +4, Pb +4 and O -2.

## Thermoelectric transport in Ba12Zr2Ti2Si3Ge3Pb2O36 (F3)

The values are those of one ordering, F3-1, which stands for 89% of the polymorph at 300 K. The other orderings are left out, and so is the scattering by disorder. The bands, and any rates of scattering, are those of the calculation of the carriers.

### From the bands alone

The Seebeck coefficient S is the mean entropy that a carrier takes with it, over its charge. It depends on how the time between collisions changes with energy, and not on its size, so with few carriers, all of one kind, the bands nearly settle it. Rigid bands are filled to each doping. Two simple models show how much it hangs on the scattering: one time for all carriers, and a rate in proportion to the density of states, as sound waves give. σ/τ is the conductivity for each second of that one time. A mean S is tr(σS)/tr σ, in which each direction counts by its conductivity, so off-diagonal terms can put it outside the three entries shown. The second model's rate can turn the sign of S, which is that model's doing and no prediction. Where heat excites about as many carriers as the doping gives, electrons and holes cancel in S, which then hangs on the gap and on the ratio of their times.

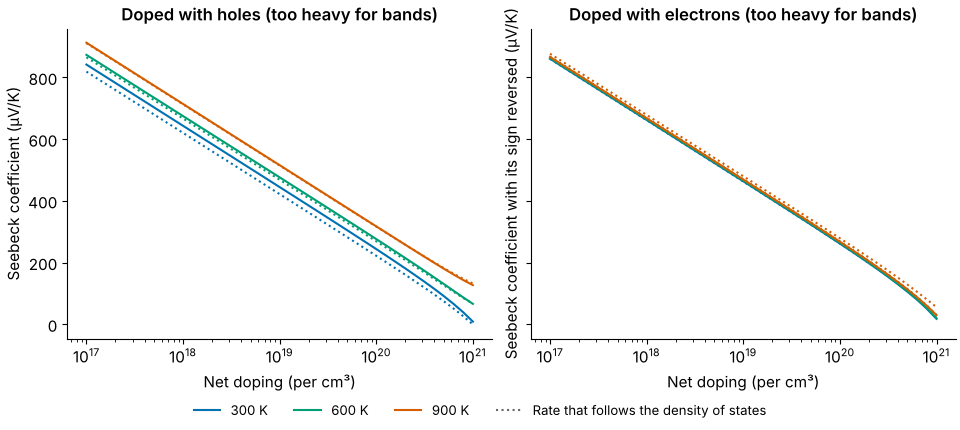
The Seebeck coefficient of Ba12Zr2Ti2Si3Ge3Pb2O36 (F3) from its bands alone, for grains side by side. Solid lines give every carrier the same time between collisions, and dotted ones a rate of scattering in proportion to the density of states. Where the carriers are too heavy for bands, the values are only formal.

With holes, which are too heavy for band transport, so that these are formal values, BoltzTraP2's sums give the following, with S in μV/K:

| T (K) | Net doping per cm³ | Fermi level into the band (eV) | S xx | S yy | S zz | Mean S | Mean S in the second model | σ/τ (S/(m s)) |
| --- | --- | --- | --- | --- | --- | --- | --- | --- |
| 300 | 10¹⁷ | −0.222 | +840 | +835 | +866 | +842 | +819 | 2.23×10¹⁴ |
| 300 | 3×10¹⁷ | −0.194 | +745 | +741 | +771 | +747 | +724 | 6.70×10¹⁴ |
| 300 | 10¹⁸ | −0.163 | +641 | +637 | +667 | +643 | +620 | 2.23×10¹⁵ |
| 300 | 3×10¹⁸ | −0.134 | +546 | +542 | +573 | +549 | +526 | 6.68×10¹⁵ |
| 300 | 10¹⁹ | −0.103 | +443 | +438 | +469 | +445 | +422 | 2.22×10¹⁶ |
| 300 | 3×10¹⁹ | −0.074 | +347 | +343 | +373 | +349 | +327 | 6.57×10¹⁶ |
| 300 | 10²⁰ | −0.042 | +242 | +237 | +268 | +244 | +222 | 2.09×10¹⁷ |
| 300 | 3×10²⁰ | −0.010 | +142 | +136 | +167 | +143 | +123 | 5.49×10¹⁷ |
| 300 | 10²¹ | +0.036 | +12 | 0 | +36 | +9 | −1 | 1.05×10¹⁸ |
| 600 | 10¹⁷ | −0.481 | +886 | +869 | +915 | +873 | +865 | 1.07×10¹⁴ |
| 600 | 3×10¹⁷ | −0.424 | +791 | +774 | +820 | +779 | +771 | 3.20×10¹⁴ |
| 600 | 10¹⁸ | −0.362 | +688 | +671 | +716 | +675 | +667 | 1.07×10¹⁵ |
| 600 | 3×10¹⁸ | −0.305 | +593 | +576 | +622 | +580 | +572 | 3.20×10¹⁵ |
| 600 | 10¹⁹ | −0.243 | +489 | +472 | +518 | +476 | +468 | 1.06×10¹⁶ |
| 600 | 3×10¹⁹ | −0.185 | +394 | +377 | +423 | +381 | +373 | 3.16×10¹⁶ |
| 600 | 10²⁰ | −0.121 | +290 | +272 | +319 | +276 | +269 | 1.02×10¹⁷ |
| 600 | 3×10²⁰ | −0.060 | +194 | +173 | +224 | +178 | +172 | 2.75×10¹⁷ |
| 600 | 10²¹ | +0.023 | +95 | +57 | +127 | +66 | +67 | 6.16×10¹⁷ |
| 900 | 10¹⁷ | −0.749 | +948 | +907 | +957 | +913 | +911 | 7.05×10¹³ |
| 900 | 3×10¹⁷ | −0.664 | +853 | +812 | +862 | +818 | +817 | 2.12×10¹⁴ |
| 900 | 10¹⁸ | −0.571 | +749 | +708 | +759 | +714 | +713 | 7.05×10¹⁴ |
| 900 | 3×10¹⁸ | −0.485 | +654 | +613 | +664 | +619 | +618 | 2.11×10¹⁵ |
| 900 | 10¹⁹ | −0.392 | +551 | +510 | +560 | +516 | +515 | 7.03×10¹⁵ |
| 900 | 3×10¹⁹ | −0.306 | +456 | +415 | +466 | +421 | +420 | 2.09×10¹⁶ |
| 900 | 10²⁰ | −0.211 | +354 | +311 | +362 | +317 | +317 | 6.80×10¹⁶ |
| 900 | 3×10²⁰ | −0.120 | +262 | +215 | +268 | +223 | +224 | 1.90×10¹⁷ |
| 900 | 10²¹ | −0.006 | +176 | +112 | +166 | +127 | +132 | 4.93×10¹⁷ |

With four different tenths of the k-points left out of the fit, the mean S at 300 K and 10¹⁹ holes per cm³ is +444.6, +444.4, +445.2 and +444.8.

With electrons, which are too heavy for band transport, so that these are formal values, BoltzTraP2's sums give the following, with S in μV/K:

| T (K) | Net doping per cm³ | Fermi level into the band (eV) | S xx | S yy | S zz | Mean S | Mean S in the second model | σ/τ (S/(m s)) |
| --- | --- | --- | --- | --- | --- | --- | --- | --- |
| 300 | 10¹⁷ | −0.245 | −860 | −861 | −861 | −861 | −860 | 2.79×10¹³ |
| 300 | 3×10¹⁷ | −0.217 | −766 | −766 | −766 | −766 | −766 | 8.37×10¹³ |
| 300 | 10¹⁸ | −0.185 | −662 | −662 | −663 | −662 | −662 | 2.79×10¹⁴ |
| 300 | 3×10¹⁸ | −0.157 | −567 | −567 | −568 | −567 | −567 | 8.35×10¹⁴ |
| 300 | 10¹⁹ | −0.126 | −463 | −463 | −464 | −463 | −463 | 2.78×10¹⁵ |
| 300 | 3×10¹⁹ | −0.097 | −368 | −368 | −368 | −368 | −368 | 8.25×10¹⁵ |
| 300 | 10²⁰ | −0.065 | −261 | −261 | −262 | −262 | −262 | 2.66×10¹⁶ |
| 300 | 3×10²⁰ | −0.034 | −158 | −158 | −159 | −159 | −160 | 7.18×10¹⁶ |
| 300 | 10²¹ | +0.009 | −17 | −18 | −18 | −18 | −25 | 1.51×10¹⁷ |
| 600 | 10¹⁷ | −0.504 | −863 | −863 | −863 | −863 | −867 | 1.38×10¹³ |
| 600 | 3×10¹⁷ | −0.447 | −768 | −768 | −768 | −768 | −772 | 4.14×10¹³ |
| 600 | 10¹⁸ | −0.385 | −664 | −664 | −665 | −664 | −669 | 1.38×10¹⁴ |
| 600 | 3×10¹⁸ | −0.328 | −570 | −570 | −570 | −570 | −574 | 4.14×10¹⁴ |
| 600 | 10¹⁹ | −0.266 | −466 | −466 | −466 | −466 | −470 | 1.38×10¹⁵ |
| 600 | 3×10¹⁹ | −0.208 | −370 | −370 | −370 | −370 | −374 | 4.09×10¹⁵ |
| 600 | 10²⁰ | −0.144 | −264 | −264 | −264 | −264 | −268 | 1.32×10¹⁶ |
| 600 | 3×10²⁰ | −0.083 | −161 | −161 | −161 | −161 | −166 | 3.58×10¹⁶ |
| 600 | 10²¹ | +0.003 | −19 | −19 | −20 | −20 | −30 | 7.61×10¹⁶ |
| 900 | 10¹⁷ | −0.763 | −867 | −865 | −868 | −867 | −877 | 9.21×10¹² |
| 900 | 3×10¹⁷ | −0.678 | −772 | −771 | −773 | −772 | −782 | 2.76×10¹³ |
| 900 | 10¹⁸ | −0.585 | −669 | −667 | −669 | −668 | −678 | 9.20×10¹³ |
| 900 | 3×10¹⁸ | −0.499 | −574 | −572 | −574 | −573 | −584 | 2.76×10¹⁴ |
| 900 | 10¹⁹ | −0.406 | −470 | −468 | −470 | −469 | −480 | 9.17×10¹⁴ |
| 900 | 3×10¹⁹ | −0.320 | −374 | −373 | −375 | −374 | −385 | 2.73×10¹⁵ |
| 900 | 10²⁰ | −0.224 | −268 | −266 | −269 | −268 | −279 | 8.80×10¹⁵ |
| 900 | 3×10²⁰ | −0.131 | −166 | −164 | −167 | −165 | −179 | 2.39×10¹⁶ |
| 900 | 10²¹ | −0.004 | −31 | −26 | −33 | −30 | −55 | 5.16×10¹⁶ |

With four different tenths of the k-points left out of the fit, the mean S at 300 K and 10¹⁹ electrons per cm³ is −463.4, −463.3, −463.4 and −463.4.

### Limits

The error bar on a Seebeck coefficient from the bands alone is its largest change when a tenth of the k-points is left out of the fit. That covers the sampling alone, and not the functional or the model. No power factor is given for holes. The holes' conductivity mass is over 3 electron masses, so they would go only about an atomic spacing between collisions, and band transport doesn't describe them. No power factor is given for electrons. The electrons' conductivity mass is over 3 electron masses, so they would go only about an atomic spacing between collisions, and band transport doesn't describe them. The holes are so heavy that they may hop, and the Seebeck coefficient of a band then doesn't apply. The electrons are so heavy that they may hop, and the Seebeck coefficient of a band then doesn't apply. The bands are taken as rigid, and as they are at 0 K. Whether the crystal can be doped so far, or survives these temperatures, isn't decided here.
